# Thermal conductivity of the lattice: Zn4HI7, polymorph S24

The DFT runs are in VASP (r²SCAN+rVV10).

The nominal charges in Zn4HI7 are Zn +2, H -1 and I -1.

The phonons here are calculated in the learned interatomic potential that was used for the structure search.

Phonons carry heat in two ways. Each mode travels as a particle until it is scattered, which gives κ = Σ c·v·v·τ/V from its heat capacity c, group velocity v and lifetime τ. Where branches lie closer together than their widths, heat also passes between them like a wave. That second part, the coherence, comes from the terms of the Green–Kubo formula that join two different branches at one wave vector, each weighted by a Lorentzian of their difference in frequency with the sum of their widths. It is negligible in simple crystals, but its share grows with temperature, and it can dominate in large or soft cells. Both need the modes' widths, and so the cubic part of the energy.

## Polymorph S24

The structure (24 atoms in the primitive cell) is at rest in the potential, and its harmonic constants come from a supercell of 192 atoms.

### How anharmonic it is

Six supercells were drawn at each temperature from the harmonic phonons' own distribution of displacements, with zero-point motion and without modes under 0.3 THz. The measure is the rms of the force that the harmonic constants miss, over the rms of the whole force. Perturbation theory is taken here to be rough where that passes 0.4.

| T (K) | All atoms | H | Zn | I |
| --- | --- | --- | --- | --- |
| 100 | 0.298 | 0.294 | 0.358 | 0.184 |
| 300 | 0.335 | 0.363 | 0.366 | 0.286 |
| 600 | 0.436 | 0.489 | 0.460 | 0.400 |

### Third-order force constants

Each atom of the primitive cell was moved by ±0.03 Å along each axis, together with each atom within 6.82 Å of it, in a supercell of 96 atoms. That took 32,400 supercells. From the force F on a third atom, Φ = −[F(+,+) − F(+,−) − F(−,+) + F(−,−)]/(4h²), where h is the step. The constants were kept for the 17,016 ordered sets of three atoms, the first in the primitive cell, that all lie within that range of one another. They should not depend on the order of the three, and averaging over the orders changed them by 0.46%. They should also sum to zero over any one atom, since moving the whole crystal costs nothing. The cut-off breaks that rule slightly, and restoring it changed them by 0.49%.

### Widths

A mode decays into two others, or merges with one, at a rate given by the golden rule, and its width is that rate over 2π. The sum runs over a mesh of 300 wave vectors, of which 93 are distinct, with tetrahedra for the conservation of energy. Natural isotopes add a width that doesn't depend on temperature. Widths here are full widths in THz, and a lifetime is τ = 1/(2π × width). These are the optical modes at Γ. The rule fails for a mode that is wider than its frequency, and overstates the isotopes' width in a flat branch. No separate long-range electric term is added to the phonons, so the splitting of longitudinal from transverse optical modes is missing at Γ and rough near it.

| Mode | THz | Width at 100 K | 300 K | 600 K | From isotopes | Lifetime at 300 K (ps) |
| --- | --- | --- | --- | --- | --- | --- |
| 4 | 0.60 | 0.0059 | 0.0187 | 0.0376 | 0.0000 | 8.51 |
| 5 | 0.67 | 0.0080 | 0.0249 | 0.0499 | 0.0000 | 6.40 |
| 6 | 0.67 | 0.0063 | 0.0199 | 0.0401 | 0.0000 | 7.99 |
| 7 | 0.70 | 0.0067 | 0.0210 | 0.0422 | 0.0000 | 7.57 |
| 8 | 0.90 | 0.0149 | 0.0454 | 0.0909 | 0.0000 | 3.51 |
| 9 | 0.91 | 0.0087 | 0.0272 | 0.0547 | 0.0000 | 5.84 |
| 10 | 0.98 | 0.0125 | 0.0384 | 0.0769 | 0.0001 | 4.14 |
| 11 | 1.04 | 0.0069 | 0.0219 | 0.0440 | 0.0000 | 7.25 |
| 12 | 1.05 | 0.0086 | 0.0268 | 0.0539 | 0.0000 | 5.92 |
| 13 | 1.07 | 0.0137 | 0.0425 | 0.0852 | 0.0000 | 3.75 |
| 14 | 1.15 | 0.0101 | 0.0310 | 0.0621 | 0.0000 | 5.13 |
| 15 | 1.24 | 0.0129 | 0.0395 | 0.0791 | 0.0000 | 4.03 |
| 16 | 1.28 | 0.0073 | 0.0230 | 0.0463 | 0.0000 | 6.89 |
| 17 | 1.32 | 0.0091 | 0.0276 | 0.0554 | 0.0000 | 5.76 |
| 18 | 1.41 | 0.0087 | 0.0263 | 0.0528 | 0.0001 | 6.02 |
| 19 | 1.45 | 0.0038 | 0.0125 | 0.0252 | 0.0001 | 12.6 |
| 20 | 1.50 | 0.0082 | 0.0247 | 0.0494 | 0.0001 | 6.42 |
| 21 | 1.52 | 0.0086 | 0.0259 | 0.0518 | 0.0003 | 6.07 |
| 22 | 1.59 | 0.0140 | 0.0428 | 0.0858 | 0.0002 | 3.70 |
| 23 | 1.60 | 0.0126 | 0.0389 | 0.0781 | 0.0004 | 4.04 |
| 24 | 1.63 | 0.0092 | 0.0281 | 0.0563 | 0.0006 | 5.55 |
| 25 | 1.64 | 0.0114 | 0.0346 | 0.0693 | 0.0004 | 4.54 |
| 26 | 1.67 | 0.0093 | 0.0282 | 0.0565 | 0.0004 | 5.57 |
| 27 | 1.77 | 0.0046 | 0.0142 | 0.0285 | 0.0019 | 9.88 |
| 28 | 1.84 | 0.0156 | 0.0472 | 0.0945 | 0.0001 | 3.36 |
| 29 | 1.89 | 0.0146 | 0.0450 | 0.0902 | 0.0005 | 3.50 |
| 30 | 1.89 | 0.0266 | 0.0798 | 0.1597 | 0.0001 | 1.99 |
| 31 | 1.93 | 0.0117 | 0.0354 | 0.0709 | 0.0003 | 4.45 |
| 32 | 1.95 | 0.0187 | 0.0560 | 0.1121 | 0.0004 | 2.82 |
| 33 | 2.15 | 0.0193 | 0.0594 | 0.1191 | 0.0004 | 2.66 |
| 34 | 2.17 | 0.0114 | 0.0366 | 0.0738 | 0.0003 | 4.31 |
| 35 | 2.18 | 0.0169 | 0.0524 | 0.1051 | 0.0007 | 3.00 |
| 36 | 2.30 | 0.0300 | 0.0896 | 0.1792 | 0.0001 | 1.77 |
| 37 | 2.65 | 0.0186 | 0.0591 | 0.1191 | 0.0031 | 2.55 |
| 38 | 2.67 | 0.0185 | 0.0584 | 0.1175 | 0.0006 | 2.70 |
| 39 | 3.86 | 0.0207 | 0.0642 | 0.1288 | 0.0000 | 2.48 |
| 40 | 3.96 | 0.0210 | 0.0647 | 0.1297 | 0.0000 | 2.46 |
| 41 | 3.97 | 0.0264 | 0.0815 | 0.1636 | 0.0000 | 1.95 |
| 42 | 4.03 | 0.0254 | 0.0781 | 0.1567 | 0.0000 | 2.04 |
| 43 | 4.35 | 0.0328 | 0.1040 | 0.2091 | 0.0262 | 1.22 |
| 44 | 4.36 | 0.0345 | 0.1098 | 0.2209 | 0.0264 | 1.17 |
| 45 | 4.77 | 0.0402 | 0.1210 | 0.2421 | 0.0113 | 1.20 |
| 46 | 4.78 | 0.0316 | 0.0980 | 0.1968 | 0.0183 | 1.37 |
| 47 | 4.78 | 0.0300 | 0.0940 | 0.1890 | 0.0217 | 1.37 |
| 48 | 4.79 | 0.0440 | 0.1290 | 0.2574 | 0.0228 | 1.05 |
| 49 | 5.00 | 0.0173 | 0.0535 | 0.1072 | 0.0063 | 2.66 |
| 50 | 5.00 | 0.0238 | 0.0738 | 0.1480 | 0.0067 | 1.98 |
| 51 | 5.15 | 0.0263 | 0.0810 | 0.1625 | 0.0166 | 1.63 |
| 52 | 5.15 | 0.0292 | 0.0888 | 0.1780 | 0.0229 | 1.42 |
| 53 | 5.24 | 0.0131 | 0.0381 | 0.0759 | 0.0420 | 1.99 |
| 54 | 5.25 | 0.0615 | 0.1684 | 0.3338 | 0.0270 | 0.814 |
| 55 | 5.41 | 0.0262 | 0.0755 | 0.1504 | 0.0413 | 1.36 |
| 56 | 5.47 | 0.0209 | 0.0602 | 0.1198 | 0.0328 | 1.71 |
| 57 | 5.54 | 0.0145 | 0.0416 | 0.0829 | 0.0382 | 1.99 |
| 58 | 5.59 | 0.0155 | 0.0441 | 0.0877 | 0.0339 | 2.04 |
| 59 | 5.61 | 0.0238 | 0.0675 | 0.1342 | 0.0218 | 1.78 |
| 60 | 5.74 | 0.0265 | 0.0744 | 0.1478 | 0.0413 | 1.38 |
| 61 | 5.76 | 0.0348 | 0.0969 | 0.1924 | 0.0273 | 1.28 |
| 62 | 5.80 | 0.0209 | 0.0587 | 0.1165 | 0.0137 | 2.20 |
| 63 | 5.87 | 0.0284 | 0.0792 | 0.1572 | 0.0345 | 1.40 |
| 64 | 5.99 | 0.0271 | 0.0750 | 0.1487 | 0.0257 | 1.58 |
| 65 | 6.00 | 0.0188 | 0.0521 | 0.1033 | 0.0151 | 2.37 |
| 66 | 6.12 | 0.0314 | 0.0865 | 0.1715 | 0.0291 | 1.38 |
| 67 | 14.08 | 0.0000 | 0.0000 | 0.0000 | 0.2434 | 0.654 |
| 68 | 14.09 | 0.0000 | 0.0000 | 0.0000 | 0.4462 | 0.357 |
| 69 | 24.73 | 0.0000 | 0.0000 | 0.0000 | 0.0000 | too long to resolve |
| 70 | 24.76 | 0.0000 | 0.0000 | 0.0000 | 0.8987 | 0.177 |
| 71 | 52.70 | 0.0025 | 0.0078 | 0.0157 | the rule fails | none |
| 72 | 52.94 | 0.0014 | 0.0041 | 0.0081 | 1.2479 | 0.127 |

Over the whole mesh at 300 K, with the branches numbered by frequency and the means weighted by heat capacity:

| Branch | Mean THz | Heat capacity (kJ/(m³ K)) | Mean speed (km/s) | Mean width (THz) | Particle conductivity (mW/(m K)) |
| --- | --- | --- | --- | --- | --- |
| 1 | 0.42 | 16.3 | 0.755 | 0.0196 | 52.2 |
| 2 | 0.54 | 16.3 | 0.706 | 0.0181 | 58.4 |
| 3 | 0.62 | 16.3 | 0.643 | 0.0190 | 46.5 |
| 4 | 0.69 | 16.3 | 0.545 | 0.0218 | 18.2 |
| 5 | 0.75 | 16.3 | 0.553 | 0.0228 | 16.3 |
| 6 | 0.80 | 16.3 | 0.438 | 0.0253 | 10.8 |
| 7 | 0.86 | 16.3 | 0.431 | 0.0258 | 9.0 |
| 8 | 0.92 | 16.3 | 0.411 | 0.0284 | 7.7 |
| 9 | 0.98 | 16.3 | 0.317 | 0.0308 | 3.9 |
| 10 | 1.02 | 16.3 | 0.261 | 0.0322 | 2.3 |
| 11 | 1.06 | 16.3 | 0.250 | 0.0327 | 2.2 |
| 12 | 1.11 | 16.3 | 0.264 | 0.0325 | 2.5 |
| 13 | 1.16 | 16.3 | 0.316 | 0.0332 | 2.9 |
| 14 | 1.21 | 16.3 | 0.309 | 0.0322 | 3.1 |
| 15 | 1.27 | 16.3 | 0.241 | 0.0369 | 1.8 |
| 16 | 1.31 | 16.3 | 0.228 | 0.0357 | 1.6 |
| 17 | 1.38 | 16.3 | 0.277 | 0.0276 | 2.8 |
| 18 | 1.42 | 16.2 | 0.272 | 0.0316 | 2.6 |
| 19 | 1.47 | 16.2 | 0.259 | 0.0312 | 2.3 |
| 20 | 1.52 | 16.2 | 0.200 | 0.0305 | 1.5 |
| 21 | 1.56 | 16.2 | 0.212 | 0.0302 | 1.7 |
| 22 | 1.59 | 16.2 | 0.235 | 0.0311 | 1.9 |
| 23 | 1.62 | 16.2 | 0.233 | 0.0350 | 1.7 |
| 24 | 1.65 | 16.2 | 0.235 | 0.0353 | 1.6 |
| 25 | 1.68 | 16.2 | 0.231 | 0.0363 | 1.6 |
| 26 | 1.71 | 16.2 | 0.226 | 0.0397 | 1.4 |
| 27 | 1.77 | 16.2 | 0.134 | 0.0322 | 0.6 |
| 28 | 1.82 | 16.2 | 0.172 | 0.0417 | 0.7 |
| 29 | 1.89 | 16.2 | 0.207 | 0.0455 | 1.3 |
| 30 | 1.93 | 16.2 | 0.205 | 0.0524 | 1.0 |
| 31 | 2.01 | 16.2 | 0.361 | 0.0416 | 3.5 |
| 32 | 2.07 | 16.2 | 0.321 | 0.0414 | 2.5 |
| 33 | 2.15 | 16.2 | 0.163 | 0.0444 | 0.6 |
| 34 | 2.19 | 16.2 | 0.188 | 0.0449 | 0.8 |
| 35 | 2.25 | 16.1 | 0.255 | 0.0560 | 1.2 |
| 36 | 2.32 | 16.1 | 0.173 | 0.0698 | 0.5 |
| 37 | 2.63 | 16.1 | 0.088 | 0.0716 | 0.1 |
| 38 | 2.65 | 16.1 | 0.084 | 0.0627 | 0.1 |
| 39 | 3.76 | 15.8 | 0.331 | 0.0708 | 1.4 |
| 40 | 3.81 | 15.8 | 0.326 | 0.0783 | 1.3 |
| 41 | 3.91 | 15.8 | 0.236 | 0.0676 | 0.8 |
| 42 | 3.96 | 15.8 | 0.266 | 0.0666 | 1.0 |
| 43 | 4.33 | 15.7 | 0.086 | 0.1116 | 0.1 |
| 44 | 4.35 | 15.7 | 0.086 | 0.1176 | 0.1 |
| 45 | 4.82 | 15.5 | 0.225 | 0.1226 | 0.4 |
| 46 | 4.84 | 15.5 | 0.219 | 0.1243 | 0.4 |
| 47 | 4.92 | 15.5 | 0.238 | 0.0873 | 0.8 |
| 48 | 4.94 | 15.5 | 0.232 | 0.0867 | 0.7 |
| 49 | 5.07 | 15.5 | 0.253 | 0.0700 | 1.0 |
| 50 | 5.10 | 15.4 | 0.242 | 0.0707 | 1.1 |
| 51 | 5.16 | 15.4 | 0.116 | 0.0852 | 0.2 |
| 52 | 5.18 | 15.4 | 0.114 | 0.0822 | 0.2 |
| 53 | 5.28 | 15.4 | 0.275 | 0.0921 | 1.0 |
| 54 | 5.32 | 15.4 | 0.298 | 0.1066 | 1.1 |
| 55 | 5.41 | 15.3 | 0.170 | 0.0933 | 0.4 |
| 56 | 5.48 | 15.3 | 0.224 | 0.0798 | 0.6 |
| 57 | 5.55 | 15.3 | 0.173 | 0.0804 | 0.4 |
| 58 | 5.60 | 15.3 | 0.149 | 0.0928 | 0.2 |
| 59 | 5.64 | 15.3 | 0.216 | 0.0827 | 0.6 |
| 60 | 5.71 | 15.2 | 0.213 | 0.0882 | 0.5 |
| 61 | 5.76 | 15.2 | 0.196 | 0.1011 | 0.4 |
| 62 | 5.79 | 15.2 | 0.236 | 0.0993 | 0.5 |
| 63 | 5.86 | 15.2 | 0.170 | 0.1100 | 0.3 |
| 64 | 5.91 | 15.2 | 0.221 | 0.0919 | 0.6 |
| 65 | 6.01 | 15.1 | 0.286 | 0.1259 | 0.6 |
| 66 | 6.12 | 15.1 | 0.186 | 0.1518 | 0.3 |
| 67 | 14.10 | 10.9 | 0.187 | 0.3474 | 0.3 |
| 68 | 14.18 | 10.8 | 0.335 | 0.1546 | 1.5 |
| 69 | 24.78 | 5.1 | 0.149 | 1.0201 | 0.0 |
| 70 | 24.80 | 5.0 | 0.147 | 1.0420 | 0.0 |
| 71 | 52.76 | 0.3 | 0.354 | the rule fails | 0.0 |
| 72 | 52.90 | 0.2 | 0.502 | 1.3899 | 0.0 |

The heat capacity comes to 1.08 MJ/(m³ K), and the last column to 0.290 W/(m K). The mean mode moves at 0.26 km/s and has a width of 0.074 THz, against a mean spacing between branches of 53.02/72 = 0.74 THz. Weighted by the particle conductivity, the median speed is 0.87 km/s, the median lifetime 9.3 ps and the median mean free path 8.2 nm.

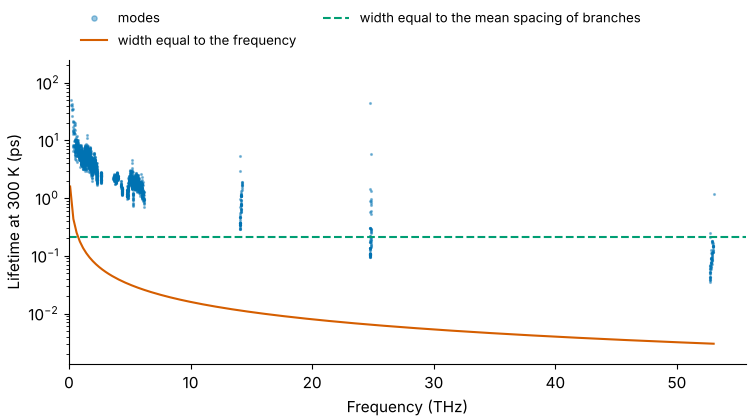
The lifetimes at 300 K of 2,500 modes of S24, picked at random from the mesh's distinct wave vectors. Modes below the dashed line overlap their neighbours, as do some above it where branches crowd. Below the solid line a mode would hardly oscillate, and none of those drawn lies there. The short lifetimes in flat branches from 52.7 THz up are probably artefacts of the rule for isotopes, which fails there.

### The conductivity

Conductivities are in W/(m K). x, y and z are the Cartesian axes in which the conventional cell's unit vectors are a = (0.621, 0.784, 0.000), b = (−0.784, 0.621, 0.000), c = (−0.022, −0.029, 0.999).

| T (K) | xx | yy | zz | yz | xz | xy | Mean as particles | Mean between branches | Mean in total | Width ÷ frequency, capped at 100%, mean by heat capacity |
| --- | --- | --- | --- | --- | --- | --- | --- | --- | --- | --- |
| 50 | 2.134 | 2.089 | 1.092 | 0.047 | 0.037 | −0.095 | 1.744 | 0.027 | 1.771 | 0.4% |
| 100 | 1.087 | 1.065 | 0.560 | 0.026 | 0.020 | −0.046 | 0.858 | 0.046 | 0.904 | 0.7% |
| 150 | 0.757 | 0.741 | 0.395 | 0.017 | 0.014 | −0.033 | 0.573 | 0.058 | 0.631 | 1.1% |
| 200 | 0.595 | 0.582 | 0.315 | 0.013 | 0.010 | −0.027 | 0.432 | 0.066 | 0.498 | 1.4% |
| 300 | 0.436 | 0.427 | 0.237 | 0.009 | 0.007 | −0.021 | 0.290 | 0.077 | 0.367 | 2.1% |
| 400 | 0.359 | 0.350 | 0.199 | 0.008 | 0.006 | −0.019 | 0.218 | 0.084 | 0.303 | 2.7% |
| 500 | 0.314 | 0.306 | 0.178 | 0.006 | 0.005 | −0.017 | 0.175 | 0.090 | 0.266 | 3.4% |
| 600 | 0.284 | 0.277 | 0.164 | 0.006 | 0.005 | −0.016 | 0.147 | 0.095 | 0.242 | 4.0% |
| 750 | 0.256 | 0.248 | 0.151 | 0.005 | 0.004 | −0.016 | 0.118 | 0.101 | 0.218 | 5.0% |
| 900 | 0.237 | 0.230 | 0.144 | 0.005 | 0.004 | −0.015 | 0.099 | 0.105 | 0.204 | 5.9% |

At 300 K the principal values are 0.236, 0.411 and 0.453, and the terms between branches give 21% of the mean. From 300 to 600 K the mean goes as T to the power −0.60, where particles with a classical heat capacity would give −1. The value at 50 K hangs on few modes, and is the least sure.

With the heat capacity C, the mean conductivity gives the diffusivity κ/C, which sets how fast a change of temperature spreads, and the effusivity √(κC), which sets how much heat a surface takes up.

| T (K) | κ (W/(m K)) | C (MJ/(m³ K)) | Diffusivity (mm²/s) | Effusivity (W √s/(m² K)) |
| --- | --- | --- | --- | --- |
| 100 | 0.904 | 0.876 | 1.03 | 890 |
| 300 | 0.367 | 1.08 | 0.339 | 630 |
| 600 | 0.242 | 1.13 | 0.214 | 520 |

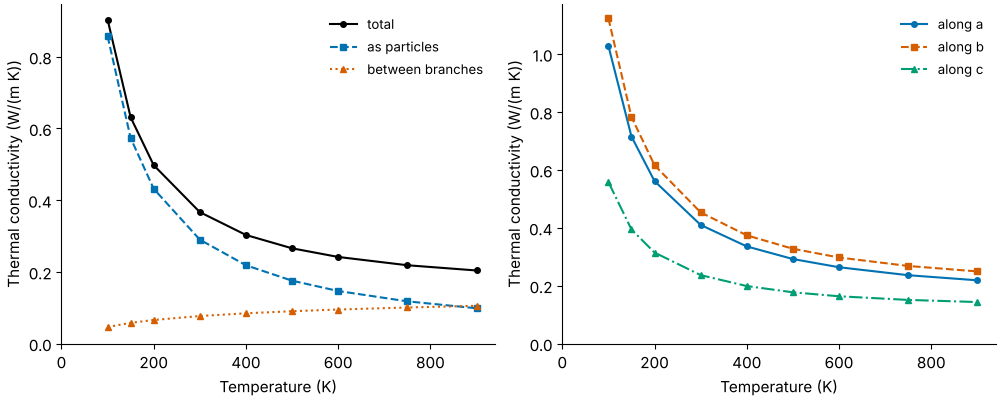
The lattice's thermal conductivity of S24, from the first run (on a mesh, with Lorentzian lines), as the mean over directions with its two parts (left), and in total along the conventional cell's axes (right).

### Which phonons carry it

| Frequency (THz) | Particle conductivity at 300 K (mW/(m K)) |
| --- | --- |
| 0.00 to 2.65 | 271.4 |
| 2.65 to 5.30 | 10.0 |
| 5.30 to 7.95 | 6.5 |
| 7.95 to 10.60 | 0.0 |
| 10.60 to 13.26 | 0.0 |
| 13.26 to 15.91 | 1.8 |
| 15.91 to 18.56 | 0.0 |
| 18.56 to 21.21 | 0.0 |
| 21.21 to 23.86 | 0.0 |
| 23.86 to 26.51 | 0.0 |
| 26.51 to 29.16 | 0.0 |
| 29.16 to 31.81 | 0.0 |
| 31.81 to 34.47 | 0.0 |
| 34.47 to 37.12 | 0.0 |
| 37.12 to 39.77 | 0.0 |
| 39.77 to 42.42 | 0.0 |
| 42.42 to 45.07 | 0.0 |
| 45.07 to 47.72 | 0.0 |
| 47.72 to 50.37 | 0.0 |
| 50.37 to 53.02 | 0.0 |

| Mean free path up to (nm) | Share of the particle conductivity |
| --- | --- |
| 0.24 | 0.3% |
| 0.48 | 2.1% |
| 0.96 | 7.6% |
| 1.9 | 18.0% |
| 3.9 | 30.5% |
| 7.7 | 48.3% |
| 15 | 64.3% |
| 31 | 73.6% |
| 62 | 87.5% |
| 124 | 99.9% |

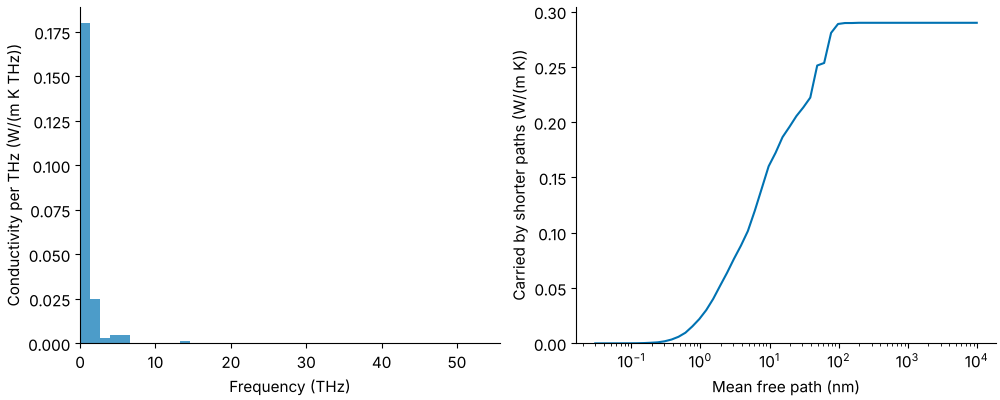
Which phonons of S24 carry the particle part of the conductivity at 300 K, by frequency (left) and accumulated over mean free path (right). Half of it comes from under 0.6 THz, and half from paths shorter than 8.2 nm.

Walls a distance L apart add a rate of about v/L to each mode. This is the mean conductivity with them, taking the terms between branches as unchanged, beside that of an isotopically pure crystal.

| T (K) | Large crystal | L = 10 nm | L = 30 nm | L = 100 nm | L = 1,000 nm | No isotopes |
| --- | --- | --- | --- | --- | --- | --- |
| 100 | 0.904 | 0.318 | 0.477 | 0.651 | 0.854 | unbounded in this theory |
| 300 | 0.367 | 0.228 | 0.281 | 0.325 | 0.361 | unbounded in this theory |
| 600 | 0.242 | 0.189 | 0.213 | 0.229 | 0.240 | unbounded in this theory |

### Convergence

At 300 K, as means over directions in W/(m K):

| Run | Wave vectors | Range of the constants (Å) | As particles | Between branches | Total |
| --- | --- | --- | --- | --- | --- |
| Main | 300 | 6.82 | 0.290 | 0.077 | 0.367 |
| Coarser mesh | 72 | 6.82 | 0.255 | 0.080 | 0.335 |
| Coarser mesh and shorter range | 72 | 5.62 | 0.222 | 0.082 | 0.304 |

The bar below also uses the test against r²SCAN+rVV10 that was made for the thermal expansion, in which the potential's harmonic forces were 1.04 times DFT's, and its anharmonic ones 1.04 times.

The runs' differences give an error bar on the mean at 300 K. Where the finer mesh gives more, what a mesh misses is taken to go as its spacing. The particle part goes as the harmonic constants to the power 3.5, over the square of the cubic ones, and the coherence roughly as the root of the harmonic ones. Scaling each set to match DFT's forces gives the last two rows.

| Source | Arithmetic | Change (W/(m K)) |
| --- | --- | --- |
| Mesh, carried on to an endless one | (0.367 − 0.335)/(∛(300/72) − 1) | 0.053 |
| Range of the constants | 0.304 − 0.335 | −0.031 |
| The potential against DFT, in the particle part | 0.290 × (1.04²/1.04^3.5 − 1) | −0.017 |
| The potential against DFT, in the coherence | 0.077 × (1/√1.04 − 1) | −0.001 |

The root of the sum of their squares is 0.064 W/(m K).

A finite mesh misses the longest sound waves, and relaxation times treat collisions that keep the crystal momentum as if they resisted the flow. Both tend to make the value too low, and leaving out four-phonon scattering and defects makes it too high.

## The polymorph's values

At 300 K the mean is 0.37 ± 0.06 W/(m K). That bar is the mean's alone, and covers the mesh and the range of the third-order constants, and the potential's difference from DFT. It doesn't cover the harmonic supercell's size, four-phonon scattering, the shift of frequencies with temperature or defects, which may matter more.

At 300 K S24 conducts 0.410, 0.453 and 0.236 W/(m K) along its conventional axes a, b and c. Half of its particle part comes from mean free paths under 8.2 nm, and grains of 30 nm would bring the mean down to 0.281 W/(m K).

A screw axis or glide plane pairs bands on the zone's faces. Where the mesh has points there, their heat can be counted as coherence, so that share may be too high and the particle part too low. The total is hardly affected, but the figures for grains and free paths rest on the particle part. The formula for the coherence counts beating within one layer, chain or molecular unit as flow, even where no force joins that unit to the next. So it can overstate the conductivity across weak bonds, and with it the mean, which the bar doesn't cover. The value of S24 at 300 K is finite only because the isotopes' width, which is overstated in its flat branches, stops modes that have almost no three-phonon decay. In a real crystal four-phonon scattering would limit them too. In S24 44% of the rms force at 600 K isn't harmonic, so its values at that temperature and above are rough. No separate long-range electric term is added to the phonons, so the splitting of longitudinal from transverse optical modes is missing at Γ and rough near it. The values are for a perfect crystal, and assume that the phase survives at each temperature.


